# Bound pairs of defects: Ga2Sb5F21, polymorph S2

The nominal charges in Ga2Sb5F21 are Ga +3, Sb +3 and F -1.

Defects of opposite charge attract, and two antisites that undo each other can sit side by side. So the cheapest neutral exchanges or pairs of vacancies were put in one cell and relaxed, the first on its chosen site and the second on the nearest site of its kind. A vacancy near its own interstitial wasn't tried. Such a pair may heal, but where it doesn't it can be much cheaper than the two apart. Such a cell is neutral, but its dipole still meets its images. That is taken away as for two point charges, of the size that the two have when apart, in the static permittivity, and half of it joins the error bar, taken at their nominal charges if those are larger.

The supercell of 84 atoms, the settings of VASP's r²SCAN+rVV10, the formation energy and the crystal's chemical potentials are those of the native point defects. There the perfect cell's energy was −845.8696 eV, and HSE06's band edges gave E_v = −0.022 eV and a gap of 5.91 eV.

## The Ga-on-Sb antisite with the Sb-on-Ga antisite

The two sites are 3.74 Å apart in the perfect crystal. VASP printed this energy after each step of the relaxation, in eV, and then these last iterations.

```
   1 F= -.83878534E+03 E0= -.83878534E+03  d E =-.184057E-38
   1 F= -.84076910E+03 E0= -.84076910E+03  d E =-.840769E+03
   2 F= -.84183923E+03 E0= -.84183923E+03  d E =-.841839E+03
   3 F= -.84287054E+03 E0= -.84287054E+03  d E =-.842871E+03
   4 F= -.84341419E+03 E0= -.84341419E+03  d E =-.843414E+03
   5 F= -.84364526E+03 E0= -.84364526E+03  d E =-.843645E+03
   6 F= -.84377250E+03 E0= -.84377250E+03  d E =-.843773E+03
   7 F= -.84390942E+03 E0= -.84390942E+03  d E =-.843909E+03
   8 F= -.84405504E+03 E0= -.84405504E+03  d E =-.844055E+03
   9 F= -.84414867E+03 E0= -.84414867E+03  d E =-.844149E+03
  10 F= -.84422221E+03 E0= -.84422221E+03  d E =-.844222E+03
  11 F= -.84430036E+03 E0= -.84430036E+03  d E =-.844300E+03
  12 F= -.84435624E+03 E0= -.84435624E+03  d E =-.844356E+03
  13 F= -.84440737E+03 E0= -.84440737E+03  d E =-.844407E+03
  14 F= -.84446254E+03 E0= -.84446254E+03  d E =-.844463E+03
  15 F= -.84451620E+03 E0= -.84451620E+03  d E =-.844516E+03
  16 F= -.84456734E+03 E0= -.84456734E+03  d E =-.844567E+03
  17 F= -.84459150E+03 E0= -.84459150E+03  d E =-.844592E+03
  18 F= -.84464193E+03 E0= -.84464193E+03  d E =-.844642E+03
  19 F= -.84466094E+03 E0= -.84466094E+03  d E =-.844661E+03
  20 F= -.84467258E+03 E0= -.84467258E+03  d E =-.844673E+03
  21 F= -.84468007E+03 E0= -.84468007E+03  d E =-.844680E+03
  22 F= -.84468413E+03 E0= -.84468413E+03  d E =-.844684E+03
  23 F= -.84468637E+03 E0= -.84468637E+03  d E =-.844686E+03
   1 F= -.84468783E+03 E0= -.84468783E+03  d E =-.281075E-31

       N       E                     dE             d eps       ncg     rms          rms(c)
...
DAV:   2    -0.844762898521E+03    0.10758E+00   -0.52793E-01   656   0.198E+00    0.139E+00
DAV:   3    -0.844686151445E+03    0.76747E-01   -0.12511E-01   648   0.143E+00    0.325E-01
DAV:   4    -0.844688491320E+03   -0.23399E-02   -0.81003E-02   680   0.836E-01    0.274E-01
DAV:   5    -0.844688071632E+03    0.41969E-03   -0.89610E-03   840   0.318E-01    0.173E-01
DAV:   6    -0.844687856053E+03    0.21558E-03   -0.56767E-03   680   0.237E-01    0.101E-01
DAV:   7    -0.844687825719E+03    0.30334E-04   -0.68416E-04   480   0.107E-01
   1 F= -.84468783E+03 E0= -.84468783E+03  d E =-.281075E-31

  free  energy   TOTEN  =      -844.68782572 eV
  energy  without entropy=     -844.68782572  energy(sigma->0) =     -844.68782572
```

With the other k-point the same atoms gave this.

```
   1 F= -.84464323E+03 E0= -.84464323E+03  d E =-.182291E-39
```

Among the native defects, the two relaxed states gave these values.

| State | E_defect − E_perfect (eV) | Far atoms' constant (V) | E_corr (eV) | E_f against the pure elements, at E_F = 0 (eV) |
|---|---|---|---|---|
| Ga-on-Sb antisite at 0 | 14.179 | 0.000 | 0.000 | −0.33 |
| Sb-on-Ga antisite at 0 | −12.460 | 0.000 | 0.000 | 2.05 |

The pair's cell lies −844.6878 − (−845.8696) = 1.182 eV from the perfect one, and its largest force ended at 0.040 eV/Å. The relaxation and the second sampling of k took 36 min of wall time on 16 CPU cores. Far apart the two are cheapest at charges 0 and 0, where they cost (14.179) + (0.000) + (−12.460) + (0.000) = 1.720 eV, counting each one's difference and its correction. Their binding energy is 1.720 − (1.182) = 0.54 ± 0.01 eV, where a positive value means that they attract. The error bar covers the k-points, the corrections and the three relaxations, and leaves out strain between images and the functional. An exchange adds and removes nothing, so the pair costs 1.18 eV under any conditions.

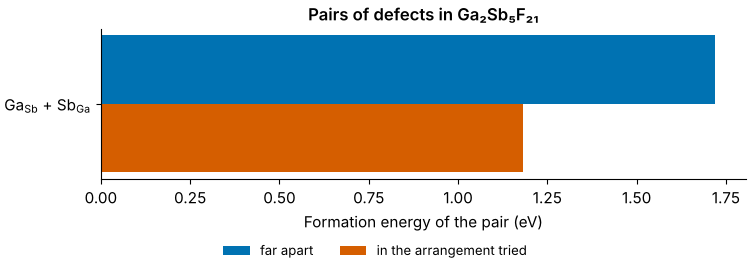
Each neutral pair's formation energy with its two defects far apart, and with the second on the nearest site of its kind to the first one's chosen site, which needn't be the closest pair in the crystal. The difference is their binding energy. A subscript is the site.

One arrangement of each pair was tried: the first defect on its chosen site, and the second on the nearest to that, which needn't be its own best. Another may bind more strongly.
